# Powder patterns and thermal motion: BaSrV3PbO9, polymorph F1

DFT here is VASP in r²SCAN+rVV10.

The nominal charges in BaSrV3PbO9 are Ba +2, Sr +2, V +4, Pb +2 and O -2.

The phonons here are calculated in the learned interatomic potential that was used for the structure search.

A powder pattern is how a laboratory would recognise the phase. The lines' places follow from the cell by Bragg's law, λ = 2d sin θ, and their strengths from the structure factor F = Σ f·exp(−2π² g·U·g)·exp(2πi g·r), summed over the atoms. Here g is the reciprocal vector of length 1/d, r an atom's place, U its tensor of mean square displacements, and f its scattering strength. For X-rays f starts at the atomic number and falls with sin θ/λ, and for neutrons it's a fixed length, which doesn't grow with the atomic number. Both come from standard tables for neutral, natural atoms. The wavelength is set to λ = 1.5406 Å (copper Kα₁) throughout.

Polymorph F1 is an ensemble of orderings. Patterns were simulated for ordering F1-79 (P4mm, 60 atoms), ordering F1-491 (P4mm, 60 atoms), ordering F1-131 (P4/mmm, 60 atoms) and ordering F1-114 (P4mm, 60 atoms), which stand for 63%, 17%, 9% and 6% of its weight at 300 K, each for itself and for any uncalculated orderings that are assigned to it. The drawn pattern is their sum with those weights. Each is a periodic ordering, so disorder within a crystal isn't included.

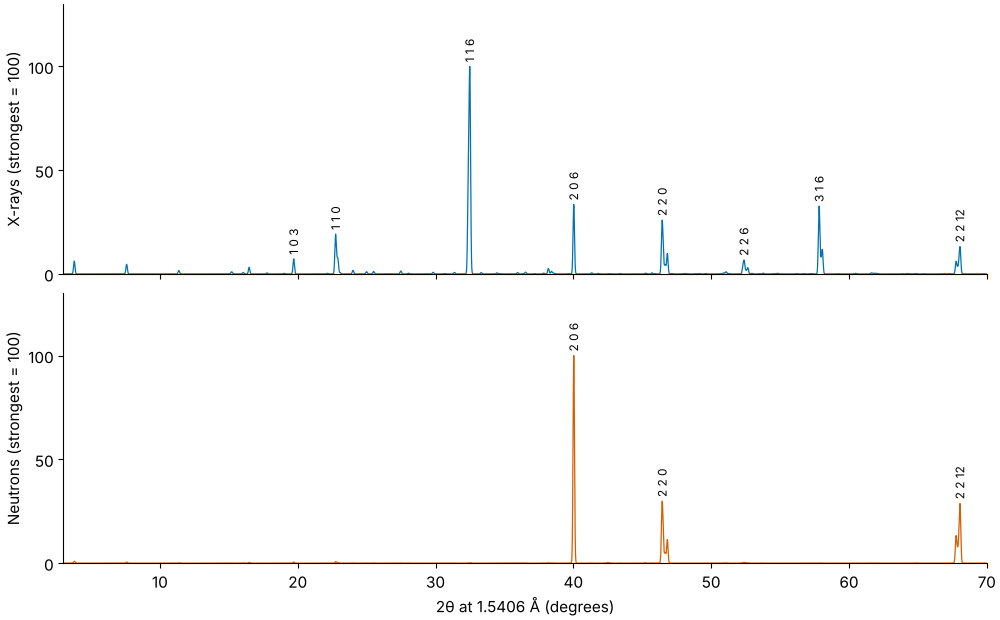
The calculated powder pattern of ordering F1-79, ordering F1-491, ordering F1-131 and ordering F1-114, added by their weights as separate crystallites, for X-rays (top) and neutrons (bottom). Lines are given a full width of 0.12°, and some strong peaks are labelled, in the conventional cell of ordering F1-79, by the reflection that adds the most at their top.

## Ordering F1-79

DFT's static cell, in P4mm, has a = 5.487, b = 5.487 and c = 23.174 Å, with α = 90.0°, β = 90.0° and γ = 90.0°. The thermal strain comes from the learned potential's phonons in twelve strained cells. To first order it is the elastic compliance times Σ E·γ/V, where E is a mode's energy with its zero-point part, γ its Grüneisen tensor and V the volume. At 300 K that gives 0.73%, 0.73% and 0.39% along a, b and c. The cell then has a = 5.527, b = 5.527 and c = 23.265 Å, with α = 90.0°, β = 90.0° and γ = 90.0°, which is 1.9% larger in volume. The fractional coordinates are left as DFT's.

### Thermal motion

An atom of mass m has U = Σ E·e·e*/(m·ω²), averaged over the mesh's wave vectors and summed over the branches, where E is a mode's energy with its zero-point part and e the atom's part of its eigenvector. These come from the learned potential's harmonic phonons, on a mesh of 10×10×2. A finite mesh misses a little of the longest waves' motion. At 300 K the distinct sites have the following, in Å², with B = 8π²U for the mean.

| Element and Wyckoff letter | x | y | z | Least U | Middle | Greatest | Mean U | B |
| --- | --- | --- | --- | --- | --- | --- | --- | --- |
| O d | 0.7479 | 0.7479 | 0.3291 | 0.0042 | 0.0059 | 0.0077 | 0.0059 | 0.47 |
| O c | 0.0000 | 0.5000 | 0.2473 | 0.0037 | 0.0072 | 0.0077 | 0.0062 | 0.49 |
| O d | 0.7509 | 0.2491 | 0.6708 | 0.0041 | 0.0058 | 0.0061 | 0.0054 | 0.42 |
| O d | 0.7488 | 0.7488 | 0.4986 | 0.0050 | 0.0052 | 0.0061 | 0.0054 | 0.43 |
| O c | 0.0000 | 0.5000 | 0.4141 | 0.0045 | 0.0051 | 0.0077 | 0.0058 | 0.46 |
| O d | 0.7527 | 0.2473 | 0.8335 | 0.0041 | 0.0059 | 0.0077 | 0.0059 | 0.47 |
| O c | 0.0000 | 0.5000 | 0.5851 | 0.0050 | 0.0050 | 0.0052 | 0.0051 | 0.40 |
| O d | 0.7509 | 0.2491 | 0.0035 | 0.0040 | 0.0058 | 0.0071 | 0.0056 | 0.45 |
| O c | 0.0000 | 0.5000 | 0.7518 | 0.0038 | 0.0069 | 0.0074 | 0.0060 | 0.48 |
| O d | 0.7488 | 0.2512 | 0.1652 | 0.0038 | 0.0069 | 0.0072 | 0.0060 | 0.47 |
| O c | 0.0000 | 0.5000 | 0.9180 | 0.0044 | 0.0051 | 0.0078 | 0.0058 | 0.46 |
| O c | 0.0000 | 0.5000 | 0.0844 | 0.0035 | 0.0069 | 0.0069 | 0.0058 | 0.45 |
| V c | 0.5000 | 0.0000 | 0.3303 | 0.0036 | 0.0037 | 0.0039 | 0.0037 | 0.30 |
| V c | 0.5000 | 0.0000 | 0.4988 | 0.0031 | 0.0036 | 0.0039 | 0.0035 | 0.28 |
| V c | 0.5000 | 0.0000 | 0.6695 | 0.0033 | 0.0035 | 0.0035 | 0.0035 | 0.27 |
| V c | 0.0000 | 0.5000 | 0.8338 | 0.0036 | 0.0037 | 0.0039 | 0.0037 | 0.29 |
| V c | 0.0000 | 0.5000 | 0.0022 | 0.0033 | 0.0033 | 0.0038 | 0.0035 | 0.27 |
| V c | 0.0000 | 0.5000 | 0.1656 | 0.0032 | 0.0036 | 0.0038 | 0.0035 | 0.28 |
| Sr b | 0.5000 | 0.5000 | 0.0841 | 0.0054 | 0.0057 | 0.0057 | 0.0056 | 0.44 |
| Sr b | 0.5000 | 0.5000 | 0.2484 | 0.0056 | 0.0060 | 0.0060 | 0.0058 | 0.46 |
| Sr a | 0.0000 | 0.0000 | 0.7522 | 0.0054 | 0.0059 | 0.0059 | 0.0057 | 0.45 |
| Sr a | 0.0000 | 0.0000 | 0.0838 | 0.0056 | 0.0056 | 0.0057 | 0.0057 | 0.45 |
| Ba b | 0.5000 | 0.5000 | 0.5844 | 0.0037 | 0.0037 | 0.0041 | 0.0039 | 0.30 |
| Ba b | 0.5000 | 0.5000 | 0.9178 | 0.0039 | 0.0039 | 0.0039 | 0.0039 | 0.31 |
| Ba a | 0.0000 | 0.0000 | 0.5844 | 0.0038 | 0.0038 | 0.0040 | 0.0039 | 0.31 |
| Ba a | 0.0000 | 0.0000 | 0.4140 | 0.0038 | 0.0038 | 0.0038 | 0.0038 | 0.30 |
| Pb b | 0.5000 | 0.5000 | 0.7506 | 0.0118 | 0.0126 | 0.0126 | 0.0123 | 0.97 |
| Pb b | 0.5000 | 0.5000 | 0.4152 | 0.0137 | 0.0137 | 0.0158 | 0.0144 | 1.14 |
| Pb a | 0.0000 | 0.0000 | 0.9176 | 0.0137 | 0.0137 | 0.0164 | 0.0146 | 1.15 |
| Pb a | 0.0000 | 0.0000 | 0.2479 | 0.0123 | 0.0128 | 0.0128 | 0.0126 | 1.00 |

| T (K) | Mean U of O | Mean U of V | Mean U of Sr | Mean U of Ba | Mean U of Pb |
| --- | --- | --- | --- | --- | --- |
| 0 | 0.0031 | 0.0014 | 0.0015 | 0.0010 | 0.0016 |
| 100 | 0.0034 | 0.0017 | 0.0023 | 0.0015 | 0.0047 |
| 200 | 0.0044 | 0.0026 | 0.0039 | 0.0027 | 0.0090 |
| 300 | 0.0057 | 0.0036 | 0.0057 | 0.0039 | 0.0135 |
| 400 | 0.0072 | 0.0046 | 0.0075 | 0.0051 | 0.0179 |
| 600 | 0.0103 | 0.0068 | 0.0112 | 0.0076 | 0.0269 |
| 900 | 0.0151 | 0.0100 | 0.0167 | 0.0113 | 0.0403 |

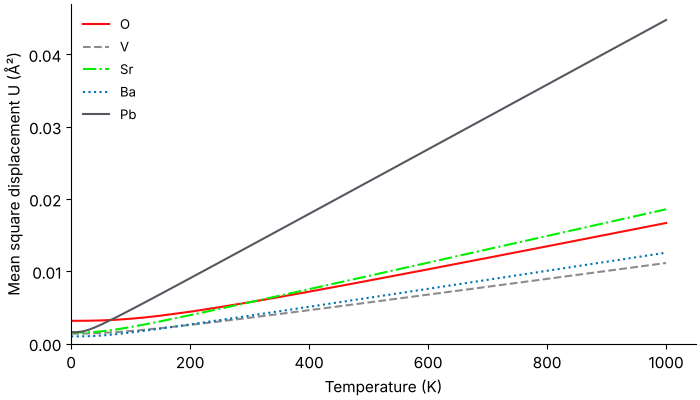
The harmonic mean square displacement along one direction in ordering F1-79, averaged over directions and over each element's atoms. What remains at 0 K is zero-point motion.

### The strongest X-ray line, worked through

For 1 1 6, d = 2.7526 Å, so 2θ = 32.50° and sin θ/λ = 0.1816 per Å. Each element's sum is over its atoms in the calculated cell of 60, and holds their phases and thermal factors.

| Element | f (electrons) | Sum, real part | Imaginary part |
| --- | --- | --- | --- |
| O | 5.94 | 11.837 | 0.065 |
| V | 17.60 | −11.853 | −0.014 |
| Sr | 30.79 | −3.936 | −0.069 |
| Ba | 45.78 | −3.952 | −0.021 |
| Pb | 70.99 | −3.855 | 0.074 |

Adding f times each sum gives |F| = 714.1 electrons. The line's strength is |F|² times the number of equivalent reflections, 8, times the Lorentz and polarisation factor (1 + cos²2θ)/(sin²θ·cos θ) = 22.8. Neutrons have the same form without the factor 1 + cos²2θ.

### Lines

From 2θ = 3.1° to 70°, 27 distinct reflections reach 1% of the strongest for X-rays or for neutrons. Reflections that overlap are listed apart.

| h k l | d (Å) | 2θ (°) | Equivalents | X-ray F (electrons) | X-ray strength (strongest = 100) | Neutron F (fm) | Neutron strength (strongest = 100) |
| --- | --- | --- | --- | --- | --- | --- | --- |
| 0 0 1 | 23.2654 | 3.79 | 2 | 26.9 | 2.8 | 6.3 | 1.2 |
| 0 0 2 | 11.6327 | 7.59 | 2 | 74.2 | 5.4 | 9.2 | 0.6 |
| 0 0 4 | 5.8163 | 15.22 | 2 | 74.6 | 1.3 | 8.5 | 0.1 |
| 1 0 1 | 5.3774 | 16.47 | 8 | 75.0 | 4.6 | 8.0 | 0.4 |
| 1 0 3 | 4.5009 | 19.71 | 8 | 135.5 | 10.3 | 13.1 | 0.8 |
| 1 1 0 | 3.9082 | 22.73 | 4 | 311.2 | 20.3 | 20.8 | 0.7 |
| 0 0 6 | 3.8776 | 22.92 | 2 | 311.1 | 10.0 | 21.2 | 0.4 |
| 1 1 2 | 3.7047 | 24.00 | 8 | 71.1 | 1.9 | 7.3 | 0.2 |
| 1 0 5 | 3.5596 | 25.00 | 8 | 68.4 | 1.6 | 6.2 | 0.1 |
| 1 1 4 | 3.2439 | 27.47 | 8 | 71.7 | 1.4 | 7.4 | 0.1 |
| 1 0 7 | 2.8483 | 31.38 | 8 | 72.2 | 1.1 | 7.5 | 0.1 |
| 2 0 0 | 2.7635 | 32.37 | 4 | 716.5 | 50.8 | 10.7 | 0.1 |
| 1 1 6 | 2.7526 | 32.50 | 8 | 714.1 | 100.0 | 10.7 | 0.2 |
| 2 1 1 | 2.4579 | 36.53 | 16 | 65.7 | 1.3 | 6.6 | 0.1 |
| 2 1 3 | 2.3550 | 38.18 | 16 | 117.1 | 3.8 | 12.1 | 0.4 |
| 1 0 9 | 2.3416 | 38.41 | 8 | 116.4 | 1.8 | 12.1 | 0.2 |
| 2 0 6 | 2.2505 | 40.03 | 8 | 531.3 | 35.0 | 290.8 | 100.0 |
| 2 2 0 | 1.9541 | 46.43 | 4 | 856.5 | 32.6 | 280.5 | 35.9 |
| 0 0 12 | 1.9388 | 46.82 | 2 | 843.3 | 15.5 | 275.9 | 17.1 |
| 2 1 9 | 1.7865 | 51.08 | 16 | 103.7 | 1.5 | 11.2 | 0.2 |
| 3 1 0 | 1.7478 | 52.30 | 8 | 267.3 | 4.9 | 18.5 | 0.3 |
| 2 2 6 | 1.7450 | 52.39 | 8 | 267.1 | 4.8 | 18.9 | 0.3 |
| 1 1 12 | 1.7368 | 52.66 | 8 | 265.3 | 4.7 | 18.5 | 0.3 |
| 3 1 6 | 1.5934 | 57.82 | 16 | 576.8 | 36.0 | 10.3 | 0.1 |
| 2 0 12 | 1.5871 | 58.07 | 8 | 572.8 | 17.6 | 12.1 | 0.1 |
| 4 0 0 | 1.3818 | 67.76 | 4 | 683.6 | 8.9 | 271.1 | 18.5 |
| 2 2 12 | 1.3763 | 68.07 | 8 | 674.1 | 17.2 | 266.6 | 35.7 |

## Ordering F1-491

DFT's static cell, in P4mm, has a = 5.486, b = 5.486 and c = 23.184 Å, with α = 90.0°, β = 90.0° and γ = 90.0°. The thermal strain comes from the learned potential's phonons in twelve strained cells. To first order it is the elastic compliance times Σ E·γ/V, where E is a mode's energy with its zero-point part, γ its Grüneisen tensor and V the volume. At 300 K that gives 0.64%, 0.64% and 0.63% along a, b and c. The cell then has a = 5.521, b = 5.521 and c = 23.329 Å, with α = 90.0°, β = 90.0° and γ = 90.0°, which is 1.9% larger in volume. The fractional coordinates are left as DFT's.

### Thermal motion

An atom of mass m has U = Σ E·e·e*/(m·ω²), averaged over the mesh's wave vectors and summed over the branches, where E is a mode's energy with its zero-point part and e the atom's part of its eigenvector. These come from the learned potential's harmonic phonons, on a mesh of 10×10×2. A finite mesh misses a little of the longest waves' motion. At 300 K the distinct sites have the following, in Å², with B = 8π²U for the mean.

| Element and Wyckoff letter | x | y | z | Least U | Middle | Greatest | Mean U | B |
| --- | --- | --- | --- | --- | --- | --- | --- | --- |
| O d | 0.7499 | 0.7499 | 0.3358 | 0.0039 | 0.0072 | 0.0074 | 0.0062 | 0.49 |
| O c | 0.0000 | 0.5000 | 0.2525 | 0.0040 | 0.0079 | 0.0079 | 0.0066 | 0.52 |
| O d | 0.7536 | 0.2464 | 0.6671 | 0.0043 | 0.0059 | 0.0060 | 0.0054 | 0.42 |
| O d | 0.7507 | 0.7507 | 0.4969 | 0.0040 | 0.0058 | 0.0071 | 0.0056 | 0.44 |
| O c | 0.0000 | 0.5000 | 0.4162 | 0.0035 | 0.0069 | 0.0069 | 0.0058 | 0.46 |
| O d | 0.7512 | 0.2488 | 0.8340 | 0.0039 | 0.0060 | 0.0068 | 0.0056 | 0.44 |
| O c | 0.0000 | 0.5000 | 0.5820 | 0.0044 | 0.0051 | 0.0077 | 0.0057 | 0.45 |
| O d | 0.7486 | 0.2514 | 0.9971 | 0.0042 | 0.0058 | 0.0061 | 0.0054 | 0.42 |
| O c | 0.0000 | 0.5000 | 0.7510 | 0.0041 | 0.0050 | 0.0067 | 0.0053 | 0.42 |
| O d | 0.7501 | 0.2499 | 0.1696 | 0.0044 | 0.0062 | 0.0063 | 0.0056 | 0.44 |
| O c | 0.0000 | 0.5000 | 0.9153 | 0.0037 | 0.0069 | 0.0073 | 0.0060 | 0.47 |
| O c | 0.0000 | 0.5000 | 0.0833 | 0.0050 | 0.0050 | 0.0052 | 0.0051 | 0.40 |
| V c | 0.5000 | 0.0000 | 0.3349 | 0.0034 | 0.0039 | 0.0040 | 0.0038 | 0.30 |
| V c | 0.5000 | 0.0000 | 0.4980 | 0.0033 | 0.0034 | 0.0038 | 0.0035 | 0.28 |
| V c | 0.5000 | 0.0000 | 0.6667 | 0.0031 | 0.0035 | 0.0038 | 0.0035 | 0.28 |
| V c | 0.0000 | 0.5000 | 0.8336 | 0.0033 | 0.0033 | 0.0038 | 0.0035 | 0.27 |
| V c | 0.0000 | 0.5000 | 0.9981 | 0.0033 | 0.0035 | 0.0035 | 0.0035 | 0.27 |
| V c | 0.0000 | 0.5000 | 0.1688 | 0.0037 | 0.0037 | 0.0037 | 0.0037 | 0.29 |
| Sr b | 0.5000 | 0.5000 | 0.9160 | 0.0054 | 0.0060 | 0.0060 | 0.0058 | 0.46 |
| Sr b | 0.5000 | 0.5000 | 0.4159 | 0.0055 | 0.0057 | 0.0057 | 0.0056 | 0.45 |
| Sr a | 0.0000 | 0.0000 | 0.7501 | 0.0059 | 0.0059 | 0.0063 | 0.0060 | 0.48 |
| Sr a | 0.0000 | 0.0000 | 0.4168 | 0.0056 | 0.0056 | 0.0057 | 0.0056 | 0.45 |
| Ba b | 0.5000 | 0.5000 | 0.5821 | 0.0038 | 0.0039 | 0.0039 | 0.0039 | 0.31 |
| Ba b | 0.5000 | 0.5000 | 0.7502 | 0.0037 | 0.0037 | 0.0038 | 0.0037 | 0.29 |
| Ba b | 0.5000 | 0.5000 | 0.0837 | 0.0038 | 0.0038 | 0.0041 | 0.0039 | 0.31 |
| Ba a | 0.0000 | 0.0000 | 0.0832 | 0.0038 | 0.0038 | 0.0042 | 0.0039 | 0.31 |
| Pb b | 0.5000 | 0.5000 | 0.2514 | 0.0124 | 0.0126 | 0.0126 | 0.0125 | 0.99 |
| Pb a | 0.0000 | 0.0000 | 0.5833 | 0.0130 | 0.0130 | 0.0166 | 0.0142 | 1.12 |
| Pb a | 0.0000 | 0.0000 | 0.9151 | 0.0116 | 0.0116 | 0.0124 | 0.0119 | 0.94 |
| Pb a | 0.0000 | 0.0000 | 0.2515 | 0.0126 | 0.0126 | 0.0127 | 0.0126 | 1.00 |

| T (K) | Mean U of O | Mean U of V | Mean U of Sr | Mean U of Ba | Mean U of Pb |
| --- | --- | --- | --- | --- | --- |
| 0 | 0.0031 | 0.0014 | 0.0015 | 0.0010 | 0.0015 |
| 100 | 0.0034 | 0.0017 | 0.0023 | 0.0015 | 0.0044 |
| 200 | 0.0044 | 0.0026 | 0.0040 | 0.0027 | 0.0086 |
| 300 | 0.0057 | 0.0036 | 0.0058 | 0.0039 | 0.0128 |
| 400 | 0.0071 | 0.0046 | 0.0076 | 0.0051 | 0.0170 |
| 600 | 0.0101 | 0.0067 | 0.0113 | 0.0076 | 0.0255 |
| 900 | 0.0149 | 0.0100 | 0.0169 | 0.0113 | 0.0382 |

### The strongest X-ray line, worked through

For 1 1 6, d = 2.7549 Å, so 2θ = 32.47° and sin θ/λ = 0.1815 per Å. Each element's sum is over its atoms in the calculated cell of 60, and holds their phases and thermal factors.

| Element | f (electrons) | Sum, real part | Imaginary part |
| --- | --- | --- | --- |
| O | 5.94 | 11.855 | 0.022 |
| V | 17.60 | −11.869 | −0.009 |
| Sr | 30.79 | −3.940 | 0.045 |
| Ba | 45.79 | −3.959 | 0.027 |
| Pb | 71.01 | −3.863 | −0.049 |

Adding f times each sum gives |F| = 715.4 electrons. The line's strength is |F|² times the number of equivalent reflections, 8, times the Lorentz and polarisation factor (1 + cos²2θ)/(sin²θ·cos θ) = 22.8. Neutrons have the same form without the factor 1 + cos²2θ.

### Lines

From 2θ = 3.1° to 70°, 28 distinct reflections reach 1% of the strongest for X-rays or for neutrons. Reflections that overlap are listed apart.

| h k l | d (Å) | 2θ (°) | Equivalents | X-ray F (electrons) | X-ray strength (strongest = 100) | Neutron F (fm) | Neutron strength (strongest = 100) |
| --- | --- | --- | --- | --- | --- | --- | --- |
| 0 0 1 | 23.3294 | 3.78 | 2 | 36.9 | 5.3 | 4.3 | 0.6 |
| 0 0 2 | 11.6647 | 7.57 | 2 | 49.5 | 2.4 | 9.7 | 0.7 |
| 0 0 3 | 7.7765 | 11.37 | 2 | 140.5 | 8.5 | 13.5 | 0.6 |
| 1 0 0 | 5.5207 | 16.04 | 4 | 53.0 | 1.2 | 9.2 | 0.3 |
| 1 0 2 | 4.9900 | 17.76 | 8 | 51.3 | 1.8 | 2.2 | 0.0 |
| 1 0 3 | 4.5016 | 19.71 | 8 | 84.2 | 4.0 | 4.6 | 0.1 |
| 1 0 4 | 4.0094 | 22.15 | 8 | 54.1 | 1.3 | 2.3 | 0.0 |
| 1 1 0 | 3.9037 | 22.76 | 4 | 311.5 | 20.2 | 20.8 | 0.7 |
| 0 0 6 | 3.8882 | 22.85 | 2 | 311.4 | 10.0 | 21.1 | 0.4 |
| 1 1 2 | 3.7019 | 24.02 | 8 | 53.2 | 1.0 | 6.0 | 0.1 |
| 1 1 3 | 3.4888 | 25.51 | 8 | 129.9 | 5.5 | 12.9 | 0.5 |
| 1 1 4 | 3.2441 | 27.47 | 8 | 60.1 | 1.0 | 6.2 | 0.1 |
| 2 0 0 | 2.7603 | 32.41 | 4 | 716.8 | 50.4 | 10.7 | 0.1 |
| 1 1 6 | 2.7549 | 32.47 | 8 | 715.4 | 100.0 | 10.7 | 0.2 |
| 2 0 3 | 2.6013 | 34.45 | 8 | 121.6 | 2.5 | 12.1 | 0.2 |
| 2 1 3 | 2.3532 | 38.22 | 16 | 73.3 | 1.5 | 4.2 | 0.0 |
| 2 0 6 | 2.2508 | 40.03 | 8 | 532.7 | 35.0 | 291.4 | 100.0 |
| 1 1 9 | 2.1594 | 41.80 | 8 | 114.5 | 1.5 | 12.0 | 0.2 |
| 2 2 0 | 1.9519 | 46.49 | 4 | 857.0 | 32.4 | 280.7 | 35.7 |
| 0 0 12 | 1.9441 | 46.68 | 2 | 849.2 | 15.8 | 277.8 | 17.4 |
| 3 1 0 | 1.7458 | 52.36 | 8 | 268.4 | 4.8 | 18.6 | 0.3 |
| 2 2 6 | 1.7444 | 52.41 | 8 | 268.2 | 4.8 | 19.0 | 0.3 |
| 1 1 12 | 1.7403 | 52.54 | 8 | 266.7 | 4.8 | 18.6 | 0.3 |
| 3 1 3 | 1.7034 | 53.77 | 16 | 102.1 | 1.3 | 11.4 | 0.2 |
| 3 1 6 | 1.5926 | 57.85 | 16 | 578.4 | 35.9 | 10.4 | 0.1 |
| 2 0 12 | 1.5895 | 57.98 | 8 | 576.2 | 17.7 | 11.8 | 0.1 |
| 4 0 0 | 1.3802 | 67.85 | 4 | 684.6 | 8.9 | 271.5 | 18.5 |
| 2 2 12 | 1.3774 | 68.01 | 8 | 679.0 | 17.4 | 268.7 | 36.1 |

## Ordering F1-131

DFT's static cell, in P4/mmm, has a = 5.484, b = 5.484 and c = 23.192 Å, with α = 90.0°, β = 90.0° and γ = 90.0°. The thermal strain comes from the learned potential's phonons in twelve strained cells. To first order it is the elastic compliance times Σ E·γ/V, where E is a mode's energy with its zero-point part, γ its Grüneisen tensor and V the volume. At 300 K that gives 0.63%, 0.63% and 0.67% along a, b and c. The cell then has a = 5.519, b = 5.519 and c = 23.348 Å, with α = 90.0°, β = 90.0° and γ = 90.0°, which is 1.9% larger in volume. The fractional coordinates are left as DFT's.

### Thermal motion

An atom of mass m has U = Σ E·e·e*/(m·ω²), averaged over the mesh's wave vectors and summed over the branches, where E is a mode's energy with its zero-point part and e the atom's part of its eigenvector. These come from the learned potential's harmonic phonons, on a mesh of 10×10×2. A finite mesh misses a little of the longest waves' motion. At 300 K the distinct sites have the following, in Å², with B = 8π²U for the mean.

| Element and Wyckoff letter | x | y | z | Least U | Middle | Greatest | Mean U | B |
| --- | --- | --- | --- | --- | --- | --- | --- | --- |
| O r | 0.2494 | 0.2494 | 0.8382 | 0.0040 | 0.0058 | 0.0070 | 0.0056 | 0.44 |
| O i | 0.5000 | 0.0000 | 0.9190 | 0.0034 | 0.0068 | 0.0068 | 0.0057 | 0.45 |
| O r | 0.2475 | 0.2475 | 0.6686 | 0.0044 | 0.0061 | 0.0062 | 0.0056 | 0.44 |
| O i | 0.5000 | 0.0000 | 0.7528 | 0.0044 | 0.0051 | 0.0077 | 0.0057 | 0.45 |
| O k | 0.2477 | 0.2477 | 0.5000 | 0.0043 | 0.0061 | 0.0062 | 0.0055 | 0.44 |
| O i | 0.5000 | 0.0000 | 0.5842 | 0.0045 | 0.0051 | 0.0076 | 0.0057 | 0.45 |
| O j | 0.2501 | 0.2501 | 0.0000 | 0.0037 | 0.0065 | 0.0067 | 0.0056 | 0.44 |
| V i | 0.5000 | 0.0000 | 0.8367 | 0.0033 | 0.0033 | 0.0038 | 0.0035 | 0.27 |
| V i | 0.5000 | 0.0000 | 0.6682 | 0.0032 | 0.0040 | 0.0043 | 0.0038 | 0.30 |
| V e | 0.5000 | 0.0000 | 0.5000 | 0.0033 | 0.0040 | 0.0043 | 0.0039 | 0.30 |
| V f | 0.5000 | 0.0000 | 0.0000 | 0.0030 | 0.0033 | 0.0033 | 0.0032 | 0.25 |
| Sr h | 0.5000 | 0.5000 | 0.9187 | 0.0053 | 0.0057 | 0.0057 | 0.0056 | 0.44 |
| Sr g | 0.0000 | 0.0000 | 0.9178 | 0.0056 | 0.0056 | 0.0056 | 0.0056 | 0.44 |
| Ba h | 0.5000 | 0.5000 | 0.7530 | 0.0038 | 0.0039 | 0.0039 | 0.0039 | 0.30 |
| Ba h | 0.5000 | 0.5000 | 0.5843 | 0.0038 | 0.0039 | 0.0039 | 0.0039 | 0.31 |
| Pb g | 0.0000 | 0.0000 | 0.7508 | 0.0132 | 0.0132 | 0.0164 | 0.0142 | 1.12 |
| Pb g | 0.0000 | 0.0000 | 0.5839 | 0.0130 | 0.0130 | 0.0160 | 0.0140 | 1.11 |

| T (K) | Mean U of O | Mean U of V | Mean U of Sr | Mean U of Ba | Mean U of Pb |
| --- | --- | --- | --- | --- | --- |
| 0 | 0.0031 | 0.0014 | 0.0015 | 0.0010 | 0.0016 |
| 100 | 0.0034 | 0.0017 | 0.0022 | 0.0015 | 0.0049 |
| 200 | 0.0043 | 0.0026 | 0.0038 | 0.0027 | 0.0095 |
| 300 | 0.0056 | 0.0036 | 0.0056 | 0.0039 | 0.0141 |
| 400 | 0.0070 | 0.0047 | 0.0074 | 0.0051 | 0.0188 |
| 600 | 0.0101 | 0.0068 | 0.0109 | 0.0076 | 0.0281 |
| 900 | 0.0148 | 0.0101 | 0.0163 | 0.0113 | 0.0422 |

### The strongest X-ray line, worked through

For 1 1 6, d = 2.7555 Å, so 2θ = 32.47° and sin θ/λ = 0.1815 per Å. Each element's sum is over its atoms in the calculated cell of 60, and holds their phases and thermal factors.

| Element | f (electrons) | Sum, real part | Imaginary part |
| --- | --- | --- | --- |
| O | 5.94 | 11.833 | 0.000 |
| V | 17.60 | −11.850 | 0.000 |
| Sr | 30.79 | −3.935 | 0.000 |
| Ba | 45.80 | −3.947 | 0.000 |
| Pb | 71.01 | −3.849 | 0.000 |

Adding f times each sum gives |F| = 713.6 electrons. The line's strength is |F|² times the number of equivalent reflections, 8, times the Lorentz and polarisation factor (1 + cos²2θ)/(sin²θ·cos θ) = 22.8. Neutrons have the same form without the factor 1 + cos²2θ.

### Lines

From 2θ = 3.1° to 70°, 28 distinct reflections reach 1% of the strongest for X-rays or for neutrons. Reflections that overlap are listed apart.

| h k l | d (Å) | 2θ (°) | Equivalents | X-ray F (electrons) | X-ray strength (strongest = 100) | Neutron F (fm) | Neutron strength (strongest = 100) |
| --- | --- | --- | --- | --- | --- | --- | --- |
| 0 0 1 | 23.3479 | 3.78 | 2 | 97.2 | 37.3 | 2.0 | 0.1 |
| 0 0 2 | 11.6740 | 7.57 | 2 | 56.5 | 3.1 | 1.7 | 0.0 |
| 1 0 0 | 5.5188 | 16.05 | 4 | 106.0 | 4.8 | 18.4 | 1.1 |
| 1 0 1 | 5.3708 | 16.49 | 8 | 47.2 | 1.8 | 8.2 | 0.4 |
| 0 0 5 | 4.6696 | 18.99 | 2 | 103.6 | 1.6 | 2.2 | 0.0 |
| 1 1 0 | 3.9024 | 22.77 | 4 | 311.2 | 20.2 | 20.8 | 0.7 |
| 0 0 6 | 3.8913 | 22.83 | 2 | 310.5 | 10.0 | 21.1 | 0.4 |
| 1 1 1 | 3.8490 | 23.09 | 8 | 98.2 | 3.9 | 0.7 | 0.0 |
| 1 1 2 | 3.7011 | 24.03 | 8 | 58.4 | 1.3 | 0.4 | 0.0 |
| 1 0 6 | 3.1803 | 28.03 | 8 | 94.8 | 2.4 | 15.3 | 0.5 |
| 1 1 5 | 2.9944 | 29.81 | 8 | 118.2 | 3.3 | 0.5 | 0.0 |
| 2 0 0 | 2.7594 | 32.42 | 4 | 716.3 | 50.5 | 10.7 | 0.1 |
| 1 1 6 | 2.7555 | 32.47 | 8 | 713.6 | 100.0 | 10.6 | 0.2 |
| 2 0 1 | 2.7403 | 32.65 | 8 | 87.9 | 1.5 | 1.1 | 0.0 |
| 2 1 0 | 2.4681 | 36.37 | 8 | 88.7 | 1.2 | 14.7 | 0.3 |
| 2 0 5 | 2.3756 | 37.84 | 8 | 107.0 | 1.6 | 14.7 | 0.3 |
| 2 0 6 | 2.2509 | 40.02 | 8 | 530.8 | 35.0 | 290.7 | 100.0 |
| 2 1 6 | 2.0842 | 43.38 | 16 | 85.2 | 1.5 | 16.6 | 0.6 |
| 2 2 0 | 1.9512 | 46.50 | 4 | 856.0 | 32.5 | 280.6 | 35.8 |
| 0 0 12 | 1.9457 | 46.65 | 2 | 841.9 | 15.6 | 275.4 | 17.2 |
| 3 1 0 | 1.7452 | 52.38 | 8 | 267.4 | 4.8 | 18.5 | 0.3 |
| 2 2 6 | 1.7442 | 52.42 | 8 | 266.6 | 4.8 | 18.8 | 0.3 |
| 1 1 12 | 1.7412 | 52.51 | 8 | 263.2 | 4.7 | 18.3 | 0.2 |
| 3 1 5 | 1.6348 | 56.22 | 16 | 94.7 | 1.0 | 1.0 | 0.0 |
| 3 1 6 | 1.5924 | 57.86 | 16 | 576.1 | 35.8 | 10.3 | 0.1 |
| 2 0 12 | 1.5901 | 57.95 | 8 | 570.8 | 17.5 | 11.7 | 0.1 |
| 4 0 0 | 1.3797 | 67.88 | 4 | 683.1 | 8.9 | 271.3 | 18.5 |
| 2 2 12 | 1.3777 | 67.99 | 8 | 672.3 | 17.1 | 266.2 | 35.6 |

## Ordering F1-114

DFT's static cell, in P4mm, has a = 5.482, b = 5.482 and c = 23.212 Å, with α = 90.0°, β = 90.0° and γ = 90.0°. The thermal strain comes from the learned potential's phonons in twelve strained cells. To first order it is the elastic compliance times Σ E·γ/V, where E is a mode's energy with its zero-point part, γ its Grüneisen tensor and V the volume. At 300 K that gives 0.64%, 0.64% and 0.68% along a, b and c. The cell then has a = 5.517, b = 5.517 and c = 23.370 Å, with α = 90.0°, β = 90.0° and γ = 90.0°, which is 2.0% larger in volume. The fractional coordinates are left as DFT's.

### Thermal motion

An atom of mass m has U = Σ E·e·e*/(m·ω²), averaged over the mesh's wave vectors and summed over the branches, where E is a mode's energy with its zero-point part and e the atom's part of its eigenvector. These come from the learned potential's harmonic phonons, on a mesh of 10×10×2. A finite mesh misses a little of the longest waves' motion. At 300 K the distinct sites have the following, in Å², with B = 8π²U for the mean.

| Element and Wyckoff letter | x | y | z | Least U | Middle | Greatest | Mean U | B |
| --- | --- | --- | --- | --- | --- | --- | --- | --- |
| O d | 0.7493 | 0.2507 | 0.1642 | 0.0039 | 0.0058 | 0.0070 | 0.0056 | 0.44 |
| O c | 0.5000 | 0.0000 | 0.0839 | 0.0035 | 0.0067 | 0.0067 | 0.0056 | 0.45 |
| O d | 0.7473 | 0.2527 | 0.3340 | 0.0046 | 0.0061 | 0.0063 | 0.0057 | 0.45 |
| O c | 0.5000 | 0.0000 | 0.2489 | 0.0044 | 0.0051 | 0.0077 | 0.0058 | 0.45 |
| O d | 0.7492 | 0.2508 | 0.5037 | 0.0040 | 0.0057 | 0.0071 | 0.0056 | 0.44 |
| O c | 0.5000 | 0.0000 | 0.4190 | 0.0044 | 0.0051 | 0.0077 | 0.0058 | 0.45 |
| O d | 0.7511 | 0.2489 | 0.6643 | 0.0039 | 0.0058 | 0.0071 | 0.0056 | 0.44 |
| O c | 0.5000 | 0.0000 | 0.5839 | 0.0035 | 0.0067 | 0.0067 | 0.0057 | 0.45 |
| O d | 0.7500 | 0.2500 | 0.8339 | 0.0046 | 0.0052 | 0.0077 | 0.0059 | 0.46 |
| O c | 0.5000 | 0.0000 | 0.7489 | 0.0044 | 0.0051 | 0.0079 | 0.0058 | 0.46 |
| O d | 0.7490 | 0.2510 | 0.0035 | 0.0039 | 0.0058 | 0.0071 | 0.0056 | 0.44 |
| O c | 0.5000 | 0.0000 | 0.9189 | 0.0044 | 0.0051 | 0.0079 | 0.0058 | 0.46 |
| V c | 0.5000 | 0.0000 | 0.1654 | 0.0033 | 0.0034 | 0.0038 | 0.0035 | 0.28 |
| V c | 0.5000 | 0.0000 | 0.3339 | 0.0032 | 0.0039 | 0.0042 | 0.0038 | 0.30 |
| V c | 0.5000 | 0.0000 | 0.5024 | 0.0033 | 0.0034 | 0.0038 | 0.0035 | 0.28 |
| V c | 0.5000 | 0.0000 | 0.6654 | 0.0033 | 0.0034 | 0.0038 | 0.0035 | 0.28 |
| V c | 0.5000 | 0.0000 | 0.8339 | 0.0036 | 0.0036 | 0.0040 | 0.0037 | 0.29 |
| V c | 0.5000 | 0.0000 | 0.0024 | 0.0033 | 0.0034 | 0.0038 | 0.0035 | 0.28 |
| Sr b | 0.5000 | 0.5000 | 0.0841 | 0.0055 | 0.0055 | 0.0056 | 0.0055 | 0.44 |
| Sr a | 0.0000 | 0.0000 | 0.5846 | 0.0054 | 0.0056 | 0.0056 | 0.0055 | 0.44 |
| Sr a | 0.0000 | 0.0000 | 0.0839 | 0.0053 | 0.0057 | 0.0057 | 0.0056 | 0.44 |
| Sr b | 0.5000 | 0.5000 | 0.5831 | 0.0055 | 0.0056 | 0.0056 | 0.0056 | 0.44 |
| Ba a | 0.0000 | 0.0000 | 0.2494 | 0.0038 | 0.0039 | 0.0039 | 0.0039 | 0.31 |
| Ba a | 0.0000 | 0.0000 | 0.4186 | 0.0038 | 0.0039 | 0.0039 | 0.0039 | 0.31 |
| Ba b | 0.5000 | 0.5000 | 0.7497 | 0.0038 | 0.0038 | 0.0038 | 0.0038 | 0.30 |
| Ba a | 0.0000 | 0.0000 | 0.9181 | 0.0038 | 0.0038 | 0.0038 | 0.0038 | 0.30 |
| Pb a | 0.0000 | 0.0000 | 0.7497 | 0.0143 | 0.0143 | 0.0155 | 0.0147 | 1.16 |
| Pb b | 0.5000 | 0.5000 | 0.9184 | 0.0143 | 0.0143 | 0.0158 | 0.0148 | 1.17 |
| Pb b | 0.5000 | 0.5000 | 0.2507 | 0.0133 | 0.0133 | 0.0161 | 0.0143 | 1.13 |
| Pb b | 0.5000 | 0.5000 | 0.4171 | 0.0133 | 0.0133 | 0.0159 | 0.0142 | 1.12 |

| T (K) | Mean U of O | Mean U of V | Mean U of Sr | Mean U of Ba | Mean U of Pb |
| --- | --- | --- | --- | --- | --- |
| 0 | 0.0031 | 0.0014 | 0.0015 | 0.0010 | 0.0016 |
| 100 | 0.0034 | 0.0017 | 0.0022 | 0.0015 | 0.0050 |
| 200 | 0.0044 | 0.0026 | 0.0038 | 0.0026 | 0.0097 |
| 300 | 0.0057 | 0.0036 | 0.0056 | 0.0038 | 0.0145 |
| 400 | 0.0071 | 0.0046 | 0.0073 | 0.0051 | 0.0193 |
| 600 | 0.0102 | 0.0068 | 0.0109 | 0.0075 | 0.0289 |
| 900 | 0.0149 | 0.0101 | 0.0162 | 0.0113 | 0.0433 |

### The strongest X-ray line, worked through

For 1 1 6, d = 2.7563 Å, so 2θ = 32.46° and sin θ/λ = 0.1814 per Å. Each element's sum is over its atoms in the calculated cell of 60, and holds their phases and thermal factors.

| Element | f (electrons) | Sum, real part | Imaginary part |
| --- | --- | --- | --- |
| O | 5.94 | 11.852 | 0.261 |
| V | 17.61 | −11.866 | −0.253 |
| Sr | 30.80 | −3.941 | −0.091 |
| Ba | 45.80 | −3.956 | −0.091 |
| Pb | 71.01 | −3.846 | −0.092 |

Adding f times each sum gives |F| = 714.4 electrons. The line's strength is |F|² times the number of equivalent reflections, 8, times the Lorentz and polarisation factor (1 + cos²2θ)/(sin²θ·cos θ) = 22.8. Neutrons have the same form without the factor 1 + cos²2θ.

### Lines

From 2θ = 3.1° to 70°, 26 distinct reflections reach 1% of the strongest for X-rays or for neutrons. Reflections that overlap are listed apart.

| h k l | d (Å) | 2θ (°) | Equivalents | X-ray F (electrons) | X-ray strength (strongest = 100) | Neutron F (fm) | Neutron strength (strongest = 100) |
| --- | --- | --- | --- | --- | --- | --- | --- |
| 0 0 2 | 11.6851 | 7.56 | 2 | 110.0 | 11.9 | 3.4 | 0.1 |
| 0 0 4 | 5.8425 | 15.15 | 2 | 114.8 | 3.2 | 2.8 | 0.0 |
| 1 0 0 | 5.5166 | 16.05 | 4 | 52.9 | 1.2 | 9.1 | 0.3 |
| 1 0 1 | 5.3691 | 16.50 | 8 | 53.8 | 2.3 | 9.3 | 0.5 |
| 1 0 2 | 4.9886 | 17.77 | 8 | 53.7 | 2.0 | 9.1 | 0.5 |
| 1 0 3 | 4.5021 | 19.70 | 8 | 51.1 | 1.5 | 8.5 | 0.3 |
| 1 1 0 | 3.9009 | 22.78 | 4 | 311.0 | 20.1 | 20.7 | 0.7 |
| 0 0 6 | 3.8950 | 22.81 | 2 | 310.8 | 10.0 | 21.1 | 0.4 |
| 1 1 2 | 3.7001 | 24.03 | 8 | 114.0 | 4.8 | 1.0 | 0.0 |
| 1 1 4 | 3.2442 | 27.47 | 8 | 121.8 | 4.2 | 0.4 | 0.0 |
| 2 0 0 | 2.7583 | 32.43 | 4 | 715.8 | 50.3 | 10.6 | 0.1 |
| 1 1 6 | 2.7563 | 32.46 | 8 | 714.4 | 100.0 | 10.6 | 0.2 |
| 2 0 2 | 2.6845 | 33.35 | 8 | 101.5 | 1.9 | 2.3 | 0.0 |
| 2 0 4 | 2.4943 | 35.98 | 8 | 111.6 | 1.9 | 9.0 | 0.1 |
| 2 0 6 | 2.2510 | 40.02 | 8 | 531.2 | 34.9 | 291.1 | 100.0 |
| 2 2 0 | 1.9504 | 46.52 | 4 | 855.0 | 32.3 | 280.5 | 35.6 |
| 0 0 12 | 1.9475 | 46.60 | 2 | 847.6 | 15.8 | 277.4 | 17.4 |
| 3 1 0 | 1.7445 | 52.41 | 8 | 266.3 | 4.8 | 18.4 | 0.3 |
| 2 2 6 | 1.7440 | 52.42 | 8 | 266.1 | 4.8 | 18.7 | 0.3 |
| 1 1 12 | 1.7424 | 52.47 | 8 | 264.3 | 4.7 | 18.2 | 0.2 |
| 3 1 2 | 1.7254 | 53.03 | 16 | 89.1 | 1.0 | 0.4 | 0.0 |
| 3 1 4 | 1.6716 | 54.88 | 16 | 96.4 | 1.1 | 1.1 | 0.0 |
| 3 1 6 | 1.5921 | 57.87 | 16 | 576.0 | 35.7 | 10.1 | 0.1 |
| 2 0 12 | 1.5909 | 57.92 | 8 | 573.8 | 17.7 | 11.5 | 0.1 |
| 4 0 0 | 1.3792 | 67.91 | 4 | 681.5 | 8.8 | 271.0 | 18.4 |
| 2 2 12 | 1.3781 | 67.97 | 8 | 675.9 | 17.3 | 268.1 | 36.0 |

## Limits

As a test, six supercells were drawn from the harmonic phonons' own distribution of displacements, with zero-point motion. This is the rms force that the harmonic constants miss in them, as a share of the whole, at the first of 100, 300 and 600 K where it passes 40%. The test's supercell is smaller than the phonons', and has harmonic constants of its own. A large share need not shift an element's mean frequency much.

| T (K) | All atoms of ordering F1-79 | O | V | Sr | Ba | Pb |
| --- | --- | --- | --- | --- | --- | --- |
| 300 | 33% | 31% | 37% | 26% | 19% | 45% |
| 600 | 47% | 46% | 50% | 32% | 29% | 57% |

| T (K) | All atoms of ordering F1-491 | O | V | Sr | Ba | Pb |
| --- | --- | --- | --- | --- | --- | --- |
| 600 | 45% | 43% | 47% | 32% | 25% | 62% |

| T (K) | All atoms of ordering F1-131 | O | V | Sr | Ba | Pb |
| --- | --- | --- | --- | --- | --- | --- |
| 300 | 31% | 29% | 36% | 22% | 21% | 42% |
| 600 | 43% | 41% | 46% | 33% | 25% | 62% |

| T (K) | All atoms of ordering F1-114 | O | V | Sr | Ba | Pb |
| --- | --- | --- | --- | --- | --- | --- |
| 600 | 44% | 42% | 47% | 32% | 27% | 62% |

Texture, absorption, anomalous scattering and diffuse scattering are left out. Each ordering is periodic, so lines that come only from its order would be weaker, broader or absent in a disordered sample. The neutron pattern is the nuclei's alone, with no magnetic lines. In ordering F1-79 47% of the rms force at 600 K isn't harmonic, so its values at that temperature and above are rough. For Pb in ordering F1-79 45% of the rms force isn't harmonic at 300 K, so that element's motion is rough from there. In ordering F1-491 45% of the rms force at 600 K isn't harmonic, so its values at that temperature and above are rough. In ordering F1-131 43% of the rms force at 600 K isn't harmonic, so its values at that temperature and above are rough. For Pb in ordering F1-131 42% of the rms force isn't harmonic at 300 K, so that element's motion is rough from there. In ordering F1-114 44% of the rms force at 600 K isn't harmonic, so its values at that temperature and above are rough. No separate long-range electric term is added to the phonons, so the splitting of longitudinal from transverse optical modes is missing at Γ and rough near it.
